# Raman spectrum: Ca5Mg4H14S2, polymorph F1

The nominal charges in Ca5Mg4H14S2 are Ca +2, Mg +2, H -1 and S -2.

The state of this polymorph that was run is F1-1.

## The Raman tensors

A vibration scatters light if it changes the polarisability. The modes are from r²SCAN+rVV10. Third-order perturbation theory in r²SCAN, in our DFT code, gives how a shift of each atom changes the cell's polarisability. It also gives an estimate of its own error.

It returned these slopes of the polarisability in Å², for a shift of each atom along each axis, and 0.01 Å² as its estimate of any one's error. They were then made to sum to zero over the atoms, and averaged over the symmetry.

| Atom | Shift | xx | yy | zz | yz | xz | xy |
| --- | --- | --- | --- | --- | --- | --- | --- |
| H1 | x | 1.2348 | 0.1552 | 1.9570 | -0.2997 | -0.0306 | 0.3606 |
| H1 | y | 0.9122 | -0.2029 | 0.2648 | -0.4637 | -0.1636 | 0.0294 |
| H1 | z | 0.9176 | 0.9441 | 1.1054 | 0.1333 | -0.0128 | -0.1890 |
| H2 | x | -0.0693 | 0.0735 | -0.0426 | -0.0228 | -0.7898 | -0.8982 |
| H2 | y | -0.8674 | 1.5379 | -0.1731 | -0.1106 | -0.0158 | 0.0270 |
| H2 | z | -0.0102 | -0.2496 | 1.1425 | 0.4035 | 0.0101 | -0.0049 |
| H3 | x | 0.0223 | -0.0131 | 0.0163 | 0.0314 | -0.1239 | 0.2936 |
| H3 | y | -0.1754 | 0.6681 | -0.6539 | -0.3254 | 0.0287 | -0.0025 |
| H3 | z | -0.0747 | -0.9658 | -0.5089 | 0.2571 | 0.0451 | 0.0051 |
| H4 | x | 0.0342 | -0.1156 | 0.0829 | 0.0082 | -0.4252 | -0.2732 |
| H4 | y | 0.2054 | 0.0366 | 0.2465 | -0.3943 | 0.1491 | -0.0268 |
| H4 | z | -0.5950 | -0.4311 | 0.0283 | 0.0407 | -0.0183 | 0.0725 |
| H5 | x | 0.1128 | -0.0127 | 0.0512 | -0.0008 | 0.7853 | 0.1696 |
| H5 | y | -0.0379 | -0.6258 | 0.0117 | 1.2537 | 0.0578 | -0.0027 |
| H5 | z | 1.6761 | 2.7077 | 2.7918 | -0.1395 | 0.0134 | -0.0148 |
| H6 | x | -0.0223 | 0.0158 | 0.1862 | 0.3233 | -0.7545 | -0.1106 |
| H6 | y | -0.2239 | 0.3129 | 0.6197 | -0.9050 | -0.0640 | -0.1409 |
| H6 | z | -1.0078 | -1.4664 | -2.5304 | -0.6626 | -0.1369 | 0.0524 |
| H7 | x | -0.0808 | -0.0957 | -0.0890 | -0.0143 | 0.6701 | 0.1945 |
| H7 | y | 0.3527 | 0.0266 | -0.0147 | -0.1915 | 0.0073 | -0.0256 |
| H7 | z | 2.2025 | 1.1619 | 1.1670 | 0.2892 | 0.0474 | -0.0205 |
| H8 | x | 0.1516 | 0.2505 | -0.2132 | -0.0607 | 0.0386 | -0.3935 |
| H8 | y | -1.2354 | -2.4918 | -0.1743 | 0.6598 | 0.0457 | -0.0034 |
| H8 | z | 0.3174 | 0.8115 | 0.0980 | 0.2606 | -0.0777 | 0.0132 |
| H9 | x | 0.1315 | -0.0391 | -0.0711 | 0.0569 | -0.0826 | 0.6398 |
| H9 | y | 2.1375 | 2.1980 | 2.8011 | -0.7487 | -0.1309 | 0.2040 |
| H9 | z | -0.7529 | -0.4062 | -0.9676 | 1.4666 | 0.1207 | -0.2061 |
| H10 | x | -1.3041 | -0.9880 | -0.6840 | 0.0915 | 0.0096 | 0.0988 |
| H10 | y | 0.5407 | 1.3246 | 0.7963 | 0.1251 | 0.1658 | -0.1692 |
| H10 | z | -0.0544 | -0.1989 | -0.2532 | 0.3365 | -0.1537 | 0.1227 |
| H11 | x | -0.1863 | -0.2089 | 0.1746 | 0.1831 | 0.4062 | -0.3238 |
| H11 | y | -0.7885 | -1.7523 | 0.4564 | 0.6118 | -0.0058 | 0.0206 |
| H11 | z | 0.8242 | 1.0355 | 1.1530 | 0.2577 | 0.0665 | 0.0291 |
| H12 | x | -0.1051 | -0.1143 | -0.0126 | -0.0616 | 0.0959 | -0.1573 |
| H12 | y | -0.1201 | -1.4771 | -0.1694 | -0.1503 | -0.0479 | -0.0279 |
| H12 | z | -0.1533 | -1.3534 | -0.6334 | -0.0056 | 0.0312 | -0.0519 |
| H13 | x | 0.0145 | -0.1948 | 0.0026 | 0.1129 | -0.0098 | 0.0439 |
| H13 | y | -0.1481 | 0.7729 | 0.1968 | 0.4240 | 0.1054 | -0.0589 |
| H13 | z | 0.8295 | 0.9692 | 0.8185 | -0.2649 | -0.1016 | 0.1650 |
| H14 | x | 2.8386 | 0.9857 | 1.3420 | 0.0801 | 0.0931 | 0.2721 |
| H14 | y | 0.7593 | 1.8986 | 0.7730 | 0.2504 | 0.4185 | -0.2044 |
| H14 | z | 0.2047 | 0.3585 | -0.9021 | -0.0271 | 0.1443 | 0.6093 |
| H15 | x | -0.1158 | 0.0418 | -0.0221 | -0.0616 | -0.1879 | 0.5295 |
| H15 | y | 2.1545 | 2.2704 | 3.0626 | -0.5726 | 0.0824 | -0.2276 |
| H15 | z | -0.8965 | -0.3767 | -1.4017 | 1.4625 | -0.1556 | 0.2087 |
| H16 | x | -1.1885 | -0.1762 | -1.8428 | 0.3138 | -0.0190 | 0.2746 |
| H16 | y | 0.8000 | -0.3769 | 0.1888 | -0.4277 | 0.1724 | -0.0725 |
| H16 | z | 0.9676 | 0.9360 | 1.0117 | 0.1036 | -0.0145 | 0.1853 |
| H17 | x | -0.0569 | -0.0400 | -0.0179 | -0.0192 | -0.4054 | 0.5911 |
| H17 | y | 1.6345 | 1.8196 | 0.1679 | -0.3079 | -0.0219 | 0.0079 |
| H17 | z | -0.2370 | -1.1107 | -1.1750 | 0.0549 | -0.0052 | -0.0121 |
| H18 | x | -0.0570 | 0.0835 | -0.1152 | -0.0132 | -0.3919 | -0.3812 |
| H18 | y | 0.0306 | 0.0018 | 0.3120 | -0.3820 | -0.1739 | 0.0037 |
| H18 | z | -0.6316 | -0.3842 | 0.0790 | -0.0029 | -0.0242 | -0.0519 |
| H19 | x | -0.0927 | -0.0144 | -0.0335 | 0.0044 | 0.9198 | 0.8377 |
| H19 | y | 0.6520 | -0.9274 | -0.0510 | 0.7217 | -0.0346 | -0.0268 |
| H19 | z | 1.2396 | 1.1218 | 0.4834 | 0.4396 | -0.0389 | 0.0122 |
| H20 | x | -0.0377 | -0.0204 | -0.2052 | -0.3251 | -0.7690 | -0.0351 |
| H20 | y | -0.0782 | 0.5608 | 0.7073 | -0.9014 | 0.0400 | 0.1332 |
| H20 | z | -0.9428 | -1.0541 | -2.0681 | -0.5175 | 0.1621 | -0.0716 |
| H21 | x | 0.1385 | 0.0908 | 0.0931 | -0.0477 | -0.1631 | 0.5789 |
| H21 | y | 1.0971 | 0.8906 | 0.0897 | -0.4997 | -0.0461 | 0.0150 |
| H21 | z | -0.6991 | -0.2887 | -1.0459 | 0.0741 | -0.0123 | -0.0076 |
| H22 | x | 1.3214 | 0.9970 | 0.7218 | -0.0712 | 0.0123 | 0.0403 |
| H22 | y | 0.5709 | 1.5091 | 0.7965 | 0.1441 | -0.1658 | 0.1596 |
| H22 | z | -0.1665 | -0.4300 | -0.3265 | 0.3391 | 0.1700 | -0.1009 |
| H23 | x | -0.1887 | -0.1893 | -0.0762 | -0.2877 | -0.3866 | -0.4331 |
| H23 | y | 0.3879 | 1.5058 | 0.2034 | 0.4674 | -0.1230 | 0.1040 |
| H23 | z | -1.2520 | -0.0162 | -0.4301 | -0.1755 | -0.0317 | -0.1162 |
| H24 | x | -0.0019 | -0.0330 | 0.0245 | -0.0074 | 0.0670 | 0.3225 |
| H24 | y | 0.0960 | -0.5722 | -0.3071 | -0.4334 | -0.0025 | 0.0131 |
| H24 | z | -0.9920 | -0.9249 | 0.8490 | -0.4194 | 0.0293 | -0.0141 |
| H25 | x | 0.0690 | 0.0389 | 0.0553 | 0.2552 | -0.2831 | -0.4104 |
| H25 | y | 0.0012 | 1.6462 | 0.1476 | 0.3876 | 0.1122 | -0.1311 |
| H25 | z | -0.1126 | 0.0778 | -0.6063 | -0.0261 | -0.0012 | 0.0962 |
| H26 | x | 0.0903 | 0.0997 | 0.0115 | 0.0545 | -0.3275 | 0.1589 |
| H26 | y | -0.1748 | -0.3002 | -0.5022 | -0.6456 | 0.0424 | 0.0069 |
| H26 | z | 0.2359 | -1.0353 | -1.4400 | -0.0278 | -0.0149 | 0.0211 |
| H27 | x | -0.0318 | 0.1348 | -0.0555 | -0.1015 | -0.0421 | 0.1069 |
| H27 | y | -0.1582 | 0.9244 | 0.2484 | 0.2420 | -0.0798 | 0.0056 |
| H27 | z | 0.6311 | 0.9584 | 0.9158 | -0.3072 | 0.1238 | -0.1254 |
| H28 | x | -2.8473 | -0.8720 | -1.4102 | -0.0420 | 0.1131 | 0.2866 |
| H28 | y | 0.8007 | 1.8125 | 0.8432 | 0.3066 | -0.3894 | 0.2456 |
| H28 | z | 0.1544 | 0.2810 | -0.9259 | -0.0100 | -0.1512 | -0.6004 |
| Mg1 | x | 0.0743 | -0.0939 | 0.0328 | 0.0060 | 0.7818 | 0.2099 |
| Mg1 | y | 2.2691 | -0.1230 | 1.8092 | 0.2076 | -0.0170 | 0.0132 |
| Mg1 | z | 2.8869 | 2.3080 | 2.1547 | 0.4414 | 0.0137 | 0.0047 |
| Mg2 | x | 0.0842 | 0.5855 | -0.1184 | -0.1929 | -0.2286 | -1.0832 |
| Mg2 | y | -2.8126 | -3.2171 | -2.8130 | -0.2859 | -0.0090 | -0.0857 |
| Mg2 | z | -1.9262 | -3.0221 | -2.5921 | -0.5613 | -0.0244 | -0.0870 |
| Mg3 | x | -0.2005 | -0.3366 | 0.0510 | -0.0355 | -0.1469 | 0.1964 |
| Mg3 | y | 0.4591 | 1.4384 | -0.0724 | -0.1449 | -0.0345 | -0.0176 |
| Mg3 | z | 1.0142 | 0.5797 | 0.6926 | -0.0176 | -0.1141 | -0.0081 |
| Mg4 | x | 0.0484 | -0.0473 | -0.2229 | -0.0211 | -0.0861 | 0.7600 |
| Mg4 | y | -0.6690 | -4.9126 | -2.0638 | 0.9812 | 0.0462 | 0.0982 |
| Mg4 | z | -0.1837 | -0.1947 | -1.4004 | -0.6037 | -0.1920 | 0.0791 |
| Mg5 | x | -0.0526 | 0.0738 | -0.0143 | -0.0152 | -1.0607 | -1.1001 |
| Mg5 | y | -0.7834 | -0.5406 | -0.5745 | -0.0887 | -0.0166 | -0.0062 |
| Mg5 | z | -2.0952 | -0.6689 | -0.5927 | 0.3281 | -0.0451 | 0.0468 |
| Mg6 | x | -0.1245 | -0.5391 | 0.1142 | 0.1971 | -0.2049 | -0.9555 |
| Mg6 | y | -2.4431 | -2.1840 | -2.2307 | 0.0311 | 0.0286 | 0.0963 |
| Mg6 | z | -1.6060 | -2.3383 | -1.9044 | -0.5404 | 0.0044 | 0.0708 |
| Mg7 | x | 0.2205 | 0.3730 | -0.0489 | 0.0453 | -0.0869 | 0.2488 |
| Mg7 | y | 0.5030 | 1.5630 | -0.0433 | -0.0461 | 0.0785 | 0.0526 |
| Mg7 | z | 0.7468 | 0.6317 | 0.6794 | -0.1801 | 0.1296 | -0.0092 |
| Mg8 | x | 0.2197 | 0.3859 | 0.3084 | 0.1439 | -0.1627 | 0.2626 |
| Mg8 | y | -1.5281 | -5.3713 | -2.6838 | 0.1121 | -0.0376 | -0.0490 |
| Mg8 | z | -0.8960 | -1.9015 | -1.9794 | -1.1871 | 0.1942 | 0.0026 |
| S1 | x | -0.0226 | -0.2492 | -0.2930 | -0.0745 | -0.8004 | 1.6627 |
| S1 | y | 1.0369 | -0.6634 | -0.0622 | 0.6579 | 0.0473 | -0.0929 |
| S1 | z | -1.1233 | -0.9879 | -1.6893 | 0.2491 | -0.1642 | -0.4433 |
| S2 | x | -0.7672 | -0.8049 | -0.4894 | -0.2602 | 0.7968 | -1.3165 |
| S2 | y | -1.5947 | -0.5396 | -0.3640 | 0.4057 | -0.2235 | -0.4016 |
| S2 | z | 0.1994 | 1.1206 | -0.5578 | 0.0478 | -0.1995 | -0.2415 |
| S3 | x | 0.0502 | 0.2348 | 0.3049 | 0.0542 | -0.7789 | 1.3972 |
| S3 | y | 1.0108 | -0.6368 | -0.0579 | 0.5659 | -0.0912 | 0.1246 |
| S3 | z | -0.9580 | -1.0218 | -1.7635 | 0.2591 | 0.1725 | 0.4659 |
| S4 | x | 0.6668 | 0.6378 | 0.5034 | 0.1692 | 1.4558 | -1.0557 |
| S4 | y | -1.4745 | -0.1061 | -0.2085 | 0.3616 | 0.1971 | 0.3869 |
| S4 | z | 1.9207 | 2.6422 | 0.4875 | 0.3397 | 0.1574 | 0.2101 |
| Ca1 | x | -0.0129 | -0.2820 | -0.0419 | -0.1582 | -0.7528 | -2.1795 |
| Ca1 | y | -0.6098 | 1.1126 | 0.0873 | -2.0449 | -0.0003 | 0.0225 |
| Ca1 | z | -2.7424 | -2.3385 | -0.5779 | -0.5693 | 0.0129 | 0.0800 |
| Ca2 | x | 1.3571 | 0.9842 | 1.0117 | -0.0793 | 0.1094 | 0.3150 |
| Ca2 | y | 0.8561 | -2.0121 | 1.4199 | 1.7067 | 0.0248 | -0.1337 |
| Ca2 | z | 1.6865 | 3.5938 | 4.9377 | 1.0085 | 0.1704 | -0.0232 |
| Ca3 | x | -0.3426 | -0.2034 | -0.2526 | -0.1127 | -0.3946 | 0.4568 |
| Ca3 | y | 0.0520 | 2.5769 | 2.0629 | 1.1774 | 0.0199 | -0.0413 |
| Ca3 | z | 0.0490 | -0.1388 | 0.3213 | -0.0906 | 0.0590 | 0.0073 |
| Ca4 | x | -1.0691 | -1.0234 | -1.0654 | -0.2377 | 1.0345 | 0.2197 |
| Ca4 | y | -1.8410 | -1.4721 | -3.3400 | 0.3514 | 0.0146 | 0.6980 |
| Ca4 | z | -0.9389 | -0.6565 | -0.7254 | -0.6932 | -0.7932 | -0.7745 |
| Ca5 | x | -0.1397 | -0.0391 | 0.1119 | -0.0876 | 0.3499 | 0.1362 |
| Ca5 | y | 0.7469 | 1.4555 | -0.6338 | -1.7184 | 0.0596 | -0.1758 |
| Ca5 | z | 0.1745 | -1.3235 | -0.2822 | -0.6698 | 0.0071 | -0.2622 |
| Ca6 | x | -0.0622 | 0.2634 | 0.0729 | 0.1104 | 0.3705 | -1.4974 |
| Ca6 | y | -1.3673 | 1.1829 | 0.3575 | -2.2176 | -0.0231 | -0.0298 |
| Ca6 | z | 0.8078 | 0.6810 | 2.6878 | -0.2917 | -0.1325 | -0.1024 |
| Ca7 | x | -1.2739 | -0.9617 | -0.9781 | 0.0689 | -0.2691 | 0.4161 |
| Ca7 | y | 0.4871 | -2.9156 | 0.8219 | 1.6362 | -0.0257 | 0.1552 |
| Ca7 | z | 1.4342 | 3.9042 | 4.5731 | 0.7271 | -0.1571 | 0.0534 |
| Ca8 | x | 0.2638 | 0.1513 | 0.1872 | 0.1266 | 0.3386 | 0.4514 |
| Ca8 | y | -0.5133 | 2.0467 | 1.5402 | 1.4963 | 0.0368 | 0.0719 |
| Ca8 | z | 1.0609 | 0.3956 | 2.3889 | 0.0149 | 0.0095 | -0.0226 |
| Ca9 | x | 1.1898 | 1.0667 | 1.1293 | 0.2438 | 0.9870 | 0.1502 |
| Ca9 | y | -2.0132 | -1.6379 | -3.2741 | 0.3588 | 0.0103 | -0.6977 |
| Ca9 | z | -0.8513 | -0.3751 | -0.6730 | -0.5935 | 0.7609 | 0.7965 |
| Ca10 | x | 0.1196 | -0.0154 | -0.1307 | 0.0304 | 0.7295 | -0.0786 |
| Ca10 | y | 1.1036 | 1.9653 | -0.5653 | -1.6384 | -0.0477 | 0.1563 |
| Ca10 | z | -0.2822 | -1.5606 | -0.6135 | -0.7505 | 0.1169 | 0.1514 |

Summing over the atoms with a mode's eigenvector, over the roots of the masses, gives its Raman tensor, in Å²/√amu. A degenerate mode has one for each partner.

| cm⁻¹ | Symmetry | xx | yy | zz | yz | xz | xy |
| --- | --- | --- | --- | --- | --- | --- | --- |
| 71.9 | A | -0.095 | -0.007 | 0.176 | -0.075 | 0.031 | -0.028 |
| 101.0 | A | 0.075 | 0.172 | 0.083 | 0.013 | 0.061 | -0.005 |
| 102.3 | A | -0.004 | -0.027 | -0.037 | -0.013 | 0.010 | 0.025 |
| 107.4 | A | 0.203 | 0.422 | 0.273 | 0.057 | 0.034 | 0.001 |
| 112.4 | A | -0.046 | -0.135 | -0.035 | -0.057 | 0.060 | -0.023 |
| 120.4 | A | -0.002 | -0.050 | 0.002 | 0.003 | -0.070 | -0.062 |
| 121.7 | A | -0.086 | -0.182 | 0.079 | 0.007 | 0.060 | -0.072 |
| 123.9 | A | 0.056 | -0.069 | -0.132 | 0.024 | 0.117 | 0.131 |
| 129.5 | A | 0.002 | -0.005 | -0.218 | 0.013 | 0.000 | -0.043 |
| 135.8 | A | 0.057 | -0.057 | -0.059 | 0.020 | 0.035 | 0.116 |
| 137.3 | A | -0.126 | 0.083 | 0.038 | -0.010 | -0.020 | 0.033 |
| 139.4 | A | -0.084 | -0.125 | -0.206 | 0.056 | -0.017 | -0.101 |
| 142.0 | A | 0.007 | -0.062 | 0.026 | 0.038 | 0.001 | 0.104 |
| 146.8 | A | 0.262 | 0.051 | 0.117 | 0.082 | -0.002 | -0.032 |
| 148.6 | A | 0.020 | 0.124 | 0.053 | -0.007 | 0.156 | 0.044 |
| 152.5 | A | -0.057 | -0.299 | -0.170 | -0.007 | 0.083 | 0.078 |
| 156.3 | A | -0.109 | 0.027 | 0.030 | 0.007 | 0.084 | 0.007 |
| 159.4 | A | 0.054 | -0.054 | -0.021 | -0.008 | 0.120 | 0.018 |
| 162.2 | A | 0.010 | 0.064 | 0.060 | -0.015 | -0.014 | -0.195 |
| 163.0 | A | 0.031 | 0.101 | 0.149 | 0.015 | 0.106 | 0.010 |
| 165.6 | A | 0.009 | 0.087 | -0.100 | -0.036 | -0.028 | -0.048 |
| 169.5 | A | 0.246 | 0.335 | 0.360 | 0.069 | 0.028 | -0.037 |
| 170.2 | A | 0.225 | 0.094 | -0.090 | -0.118 | -0.035 | 0.008 |
| 173.3 | A | -0.128 | -0.039 | -0.054 | -0.096 | 0.132 | -0.004 |
| 174.9 | A | -0.102 | -0.254 | -0.150 | 0.108 | 0.062 | 0.058 |
| 175.9 | A | 0.222 | 0.516 | -0.212 | -0.195 | 0.028 | 0.090 |
| 180.3 | A | -0.267 | -0.376 | -0.582 | -0.033 | 0.045 | -0.070 |
| 185.7 | A | 0.287 | 0.024 | 0.207 | 0.102 | 0.019 | -0.007 |
| 186.6 | A | -0.098 | -0.369 | -0.153 | -0.002 | 0.025 | 0.023 |
| 187.8 | A | 0.086 | 0.372 | 0.193 | -0.029 | 0.027 | 0.069 |
| 194.0 | A | -0.054 | -0.276 | -0.347 | 0.113 | 0.052 | 0.132 |
| 195.7 | A | -0.326 | -0.339 | 0.035 | -0.142 | 0.004 | 0.150 |
| 201.6 | A | 0.255 | 0.450 | 0.261 | 0.039 | 0.056 | 0.070 |
| 202.8 | A | 0.082 | 0.241 | 0.303 | -0.017 | 0.146 | -0.057 |
| 206.2 | A | 0.028 | -0.250 | -0.095 | -0.132 | 0.111 | -0.150 |
| 207.9 | A | -0.262 | -0.595 | -0.227 | -0.042 | -0.019 | 0.146 |
| 211.7 | A | -0.093 | -0.524 | -0.449 | 0.137 | 0.103 | -0.223 |
| 215.3 | A | -0.010 | 0.040 | 0.158 | -0.038 | 0.112 | -0.164 |
| 217.6 | A | 0.080 | 0.146 | 0.024 | -0.103 | 0.032 | -0.144 |
| 223.8 | A | 0.069 | 0.168 | 0.130 | -0.077 | -0.174 | -0.025 |
| 225.3 | A | 0.112 | -0.047 | 0.319 | 0.050 | -0.239 | 0.291 |
| 226.7 | A | -0.052 | 0.169 | -0.096 | 0.198 | -0.091 | 0.133 |
| 233.3 | A | -0.263 | -0.239 | -0.393 | 0.035 | -0.195 | -0.132 |
| 233.6 | A | 0.136 | -0.118 | -0.489 | -0.254 | -0.093 | 0.124 |
| 239.9 | A | 0.550 | 0.546 | 0.967 | 0.129 | -0.012 | -0.106 |
| 246.5 | A | -0.290 | -0.228 | -0.269 | -0.109 | -0.038 | -0.190 |
| 248.1 | A | -0.680 | -1.133 | -1.021 | -0.235 | -0.032 | -0.003 |
| 257.5 | A | 0.377 | 0.112 | 0.427 | -0.020 | -0.094 | -0.052 |
| 264.2 | A | 0.078 | -0.188 | -0.023 | -0.094 | -0.002 | -0.062 |
| 267.9 | A | -0.079 | -0.098 | -0.065 | 0.008 | -0.013 | 0.032 |
| 270.4 | A | 0.019 | 0.419 | 0.180 | 0.111 | -0.095 | -0.105 |
| 274.6 | A | 0.064 | 0.052 | 0.045 | 0.003 | 0.065 | 0.115 |
| 281.2 | A | -0.306 | 0.005 | -0.179 | 0.039 | 0.053 | 0.057 |
| 283.5 | A | -0.008 | -0.177 | -0.010 | 0.116 | -0.017 | 0.018 |
| 286.1 | A | 0.024 | 0.270 | 0.005 | 0.021 | 0.056 | 0.028 |
| 290.5 | A | -0.130 | 0.036 | -0.111 | -0.119 | 0.051 | 0.003 |
| 297.8 | A | 0.328 | 0.041 | 0.025 | 0.210 | -0.006 | -0.003 |
| 304.6 | A | 0.109 | 0.002 | -0.006 | 0.115 | -0.001 | -0.024 |
| 306.8 | A | -0.669 | -0.213 | -0.420 | -0.377 | -0.052 | 0.015 |
| 309.6 | A | 0.181 | -0.240 | -0.041 | -0.024 | -0.025 | 0.008 |
| 317.4 | A | -0.514 | -0.463 | -0.378 | 0.023 | -0.007 | -0.011 |
| 318.8 | A | 0.398 | -0.129 | 0.089 | 0.045 | -0.023 | 0.014 |
| 325.1 | A | -0.087 | -0.770 | 0.090 | 0.108 | -0.006 | -0.002 |
| 410.1 | A | 0.994 | 0.493 | 0.319 | 0.043 | 0.074 | -0.038 |
| 440.1 | A | 0.553 | 0.588 | 0.598 | 0.391 | -0.003 | 0.032 |
| 471.3 | A | -0.158 | 0.035 | -0.311 | 0.091 | 0.270 | 0.156 |
| 517.5 | A | 0.990 | 0.130 | 0.851 | -0.717 | 0.074 | 0.084 |
| 537.5 | A | -1.252 | -0.971 | -1.705 | -0.108 | -0.026 | -0.001 |
| 559.1 | A | -0.904 | -0.895 | -1.255 | -0.191 | 0.028 | -0.040 |
| 605.6 | A | 0.763 | 0.545 | 0.192 | -0.349 | 0.122 | 0.108 |
| 632.9 | A | 0.159 | 0.307 | -0.162 | -0.077 | 0.487 | 0.322 |
| 643.7 | A | -0.837 | -1.536 | -0.188 | 0.760 | 0.241 | 0.195 |
| 676.1 | A | -1.544 | -2.140 | -2.177 | 0.466 | -0.082 | -0.054 |
| 680.5 | A | 2.292 | 1.435 | 1.117 | 0.647 | -0.002 | 0.003 |
| 696.3 | A | -0.145 | -0.100 | -0.606 | 0.120 | -0.542 | -0.490 |
| 710.1 | A | 0.373 | 0.280 | -1.324 | 0.151 | 0.361 | 0.080 |
| 724.3 | A | -1.550 | -0.625 | 0.376 | 0.265 | 0.166 | -0.063 |
| 729.8 | A | -0.245 | 0.240 | 0.040 | 0.092 | -0.285 | 0.152 |
| 737.8 | A | -0.203 | 0.374 | 0.623 | -0.361 | 0.075 | -0.117 |
| 740.2 | A | -0.035 | -0.233 | -0.498 | -0.199 | -0.510 | -0.120 |
| 756.9 | A | -0.156 | 0.406 | -0.657 | -0.428 | 0.245 | -0.032 |
| 762.9 | A | -0.188 | -0.731 | 0.411 | 0.237 | 0.014 | -0.088 |
| 775.8 | A | 0.146 | -0.205 | -0.009 | 0.088 | 0.125 | -0.847 |
| 799.7 | A | -0.525 | 0.927 | -1.251 | 0.179 | -0.066 | 0.033 |
| 803.1 | A | -0.671 | 0.012 | -0.335 | 0.077 | -0.144 | 0.071 |
| 808.3 | A | -0.458 | -0.023 | 0.074 | 0.136 | -0.175 | -0.819 |
| 817.3 | A | 0.123 | 0.339 | 0.047 | 0.211 | -0.857 | -0.314 |
| 822.3 | A | 0.377 | 0.902 | 0.736 | 0.245 | 0.659 | 0.477 |
| 828.7 | A | -1.359 | -1.063 | -1.492 | 0.332 | 0.163 | 0.223 |
| 843.3 | A | -0.931 | -1.111 | -0.114 | 0.053 | -0.120 | 0.169 |
| 848.1 | A | -0.298 | -0.172 | 0.355 | 0.552 | 0.238 | -0.490 |
| 852.0 | A | -0.641 | -1.163 | -0.732 | -0.129 | 0.392 | 0.031 |
| 866.5 | A | 0.360 | -0.094 | -0.057 | 0.769 | 0.061 | 0.016 |
| 875.9 | A | -0.005 | -0.162 | 0.086 | -0.108 | -0.351 | 0.744 |
| 880.1 | A | -0.351 | 0.230 | 0.336 | 0.692 | 0.185 | 0.337 |
| 886.9 | A | -0.742 | -0.515 | -0.175 | 0.169 | 0.116 | 0.397 |
| 898.9 | A | 0.068 | -1.002 | -0.587 | -0.022 | 0.096 | 0.558 |
| 902.3 | A | 0.876 | 1.125 | 0.540 | 0.516 | -0.333 | 0.314 |
| 910.5 | A | 0.007 | -0.275 | -0.453 | 0.160 | -0.370 | -0.403 |
| 915.9 | A | 0.646 | 0.244 | -0.005 | 0.335 | 0.186 | 0.000 |
| 921.4 | A | 0.895 | 0.048 | 0.780 | -0.267 | -0.212 | -0.025 |
| 935.0 | A | 0.101 | 0.067 | 0.541 | 0.251 | -0.586 | -0.120 |
| 936.5 | A | -1.489 | -0.139 | -0.661 | -0.175 | -0.270 | -0.021 |
| 939.0 | A | -0.106 | -0.198 | -0.479 | -0.133 | -0.739 | -0.476 |
| 952.4 | A | -0.535 | 0.058 | 0.007 | -0.284 | 0.345 | 0.115 |
| 953.4 | A | 0.767 | 1.200 | 0.798 | 0.358 | 0.171 | -0.090 |
| 967.4 | A | -0.309 | -1.657 | -1.210 | -0.703 | 0.110 | 0.114 |
| 969.0 | A | -0.194 | -0.760 | 0.738 | -0.034 | -0.172 | -0.169 |
| 988.9 | A | 0.065 | 0.316 | -0.929 | 0.058 | -0.238 | 0.163 |
| 1002.2 | A | 0.233 | 1.287 | -0.985 | -0.123 | 0.142 | -0.065 |
| 1005.1 | A | 0.397 | 0.554 | 0.228 | 0.085 | -0.031 | -0.080 |
| 1009.5 | A | -0.453 | 0.325 | -0.308 | -0.322 | -0.215 | -0.002 |
| 1013.3 | A | 0.343 | 0.422 | -0.161 | -0.200 | 0.034 | -0.327 |
| 1021.0 | A | -0.591 | -0.359 | -0.374 | -0.127 | -0.087 | 0.108 |
| 1030.3 | A | -0.571 | -0.875 | -1.204 | -0.267 | -0.007 | -0.040 |
| 1033.3 | A | -0.066 | -0.053 | -0.239 | 0.340 | 0.067 | 0.108 |
| 1039.9 | A | -1.174 | -0.119 | 0.463 | -0.480 | 0.128 | -0.138 |
| 1047.9 | A | 1.227 | 0.702 | 0.620 | -0.038 | 0.054 | -0.489 |
| 1054.0 | A | -0.530 | -0.448 | -0.519 | 0.136 | -0.217 | -0.242 |
| 1057.0 | A | -1.952 | -1.512 | -1.791 | -0.229 | 0.146 | -0.112 |
| 1065.0 | A | 0.783 | -0.309 | 0.250 | -0.078 | -0.104 | 0.017 |
| 1074.9 | A | 1.024 | -0.483 | -0.231 | 0.527 | 0.196 | 0.201 |
| 1079.8 | A | -0.663 | 1.736 | 0.349 | -0.417 | 0.065 | 0.087 |
| 1087.8 | A | 0.858 | -1.636 | 1.210 | 0.392 | 0.076 | -0.063 |
| 1093.2 | A | -0.464 | -0.130 | -0.171 | 0.228 | 0.050 | -0.172 |
| 1100.0 | A | -0.784 | 0.184 | -0.841 | 0.091 | 0.162 | 0.044 |
| 1111.9 | A | 0.072 | -0.099 | 0.101 | 0.112 | 0.180 | 0.123 |
| 1146.2 | A | 0.801 | 1.219 | 2.463 | 0.166 | -0.064 | 0.069 |
| 1148.7 | A | -0.827 | -1.149 | -0.572 | 0.151 | -0.047 | 0.104 |
| 1154.2 | A | 0.479 | 0.505 | 0.037 | -0.074 | -0.175 | 0.131 |
| 1156.1 | A | 1.190 | -0.344 | 0.468 | 0.379 | 0.186 | -0.164 |
| 1159.9 | A | 0.099 | 0.039 | 0.344 | 0.247 | -0.100 | 0.502 |
| 1175.5 | A | 0.303 | -0.214 | -0.644 | -0.485 | -0.026 | 0.178 |
| 1185.0 | A | 0.069 | -0.620 | -0.264 | 0.069 | -0.347 | 0.230 |
| 1204.3 | A | -0.975 | -1.659 | 0.434 | 0.257 | 0.117 | -0.005 |
| 1212.6 | A | -0.051 | -0.180 | 0.065 | -0.055 | -0.223 | -0.490 |
| 1228.3 | A | -1.912 | -1.543 | -1.584 | 1.110 | -0.018 | -0.147 |
| 1253.3 | A | 1.218 | 2.351 | 1.669 | 0.476 | 0.010 | -0.017 |
| 1261.5 | A | 0.116 | -1.641 | -0.602 | -0.856 | 0.018 | -0.023 |
| 1287.2 | A | -1.851 | -1.861 | -1.588 | -0.342 | 0.005 | -0.019 |
| 1293.4 | A | -0.648 | -0.757 | -0.956 | 0.180 | -0.065 | 0.022 |
| 1309.7 | A | -2.367 | -3.876 | -3.183 | 0.340 | 0.029 | 0.024 |
| 1321.8 | A | -0.682 | 0.065 | -0.617 | 0.474 | 0.023 | -0.072 |
| 1446.4 | A | -0.848 | -0.921 | -0.959 | 0.667 | 0.197 | -0.476 |
| 1488.2 | A | -1.763 | -1.412 | -2.302 | 1.803 | 0.037 | 0.259 |
| 1515.6 | A | 1.087 | 0.700 | 1.561 | -1.102 | 0.226 | 0.169 |
| 1659.3 | A | -0.142 | -0.104 | -0.231 | 0.055 | 0.656 | 0.138 |

## The lines of a powder

A powder sees only a tensor's mean a and its anisotropy γ, summed in squares over any partners. The activity, here for each primitive cell, is 45a² + 7γ², and the depolarisation ratio is 3γ²/(45a² + 4γ²), which is 0.75 unless the mode keeps the whole symmetry. For the strongest line, at 1310 cm⁻¹ (A), a² = 9.8715 and γ² = 2.0635 Å⁴/amu, so 45a² + 7γ² = 458.66. A line's area is the activity times (ν₀ − ν)⁴ (n + 1)/ν, where ν₀ is the laser's 18,797 cm⁻¹ and n is the mode's occupation, here 0.002 at 300 K. These modes include polar ones. Light that is sent straight back makes a wave along its own path, whose field mixes those modes and moves some of their scattering to other frequencies. So the waves were found for 300 directions, and each one's scattering was shared among the modes that it is made of, with a weight of 1/(1 + (Δ/15 cm⁻¹)⁴) for its distance Δ from each. That usually lowers a polar line's activity, and mixing can raise it. The depolarisation ratios are those of the plain tensors. For this line the activity that is seen becomes 396.62. As the share of the light that is sent straight back, this line's is 27.1 × 10⁻⁹ per cm and steradian.

| cm⁻¹ | Symmetry | a² | γ² | Activity (Å⁴/amu) | Activity seen | Depolarisation | Area (strongest = 100) | Kinetic energy and motion |
| --- | --- | --- | --- | --- | --- | --- | --- | --- |
| 71.9 | A | 0.0006 | 0.0796 | 0.584 | 0.561 | 0.69 | 11.6 | Mg 72%, Ca 24% |
| 101.0 | A | 0.0121 | 0.0203 | 0.689 | 0.630 | 0.10 | 7.0 | Ca 52%, Mg 28%, S 18% |
| 102.3 | A | 0.0005 | 0.0035 | 0.0479 | 0.117 | 0.29 | 1.3 | Ca 43%, Mg 42% |
| 107.4 | A | 0.0897 | 0.0509 | 4.39 | 3.39 | 0.04 | 33.7 | Ca 37%, Mg 35%, S 22% |
| 112.4 | A | 0.0052 | 0.0312 | 0.452 | 0.789 | 0.26 | 7.2 | Ca 66%, Mg 23% |
| 120.4 | A | 0.0003 | 0.0289 | 0.215 | 0.326 | 0.68 | 2.6 | Ca 71%, Mg 20% |
| 121.7 | A | 0.0040 | 0.0788 | 0.729 | 0.869 | 0.48 | 6.9 | Ca 54%, Mg 40% |
| 123.9 | A | 0.0024 | 0.122 | 0.959 | 1.09 | 0.62 | 8.4 | Ca 55%, Mg 29% |
| 129.5 | A | 0.0054 | 0.0529 | 0.613 | 0.601 | 0.35 | 4.3 | Mg 45%, Ca 44% |
| 135.8 | A | 0.0004 | 0.0587 | 0.427 | 0.431 | 0.70 | 2.8 | Ca 54%, Mg 30% |
| 137.3 | A | 0 | 0.0414 | 0.290 | 0.305 | 0.75 | 2.0 | Ca 82% |
| 139.4 | A | 0.0191 | 0.0527 | 1.23 | 1.14 | 0.15 | 7.2 | Ca 63%, Mg 22% |
| 142.0 | A | 0.0001 | 0.0430 | 0.305 | 0.335 | 0.73 | 2.0 | Ca 67%, Mg 19% |
| 146.8 | A | 0.0205 | 0.0582 | 1.33 | 1.21 | 0.15 | 7.0 | Ca 58%, Mg 24%, S 15% |
| 148.6 | A | 0.0043 | 0.0878 | 0.808 | 0.875 | 0.48 | 4.9 | Ca 77% |
| 152.5 | A | 0.0307 | 0.0834 | 1.97 | 1.87 | 0.15 | 10.1 | Ca 71% |
| 156.3 | A | 0.0003 | 0.0403 | 0.296 | 0.317 | 0.69 | 1.6 | Ca 78% |
| 159.4 | A | 0 | 0.0532 | 0.374 | 0.554 | 0.74 | 2.8 | Ca 44%, Mg 33%, S 21% |
| 162.2 | A | 0.0020 | 0.118 | 0.919 | 0.831 | 0.63 | 4.0 | Ca 61%, Mg 19%, S 18% |
| 163.0 | A | 0.0088 | 0.0449 | 0.711 | 0.918 | 0.23 | 4.4 | Ca 57%, Mg 31% |
| 165.6 | A | 0 | 0.0398 | 0.279 | 0.380 | 0.75 | 1.8 | Ca 40%, S 40%, Mg 18% |
| 169.5 | A | 0.0986 | 0.0315 | 4.66 | 3.80 | 0.02 | 17.1 | Ca 58%, Mg 24%, S 17% |
| 170.2 | A | 0.0058 | 0.121 | 1.11 | 1.71 | 0.49 | 7.6 | Ca 68%, Mg 21% |
| 173.3 | A | 0.0054 | 0.0870 | 0.852 | 1.43 | 0.44 | 6.2 | Ca 58%, S 21%, Mg 19% |
| 174.9 | A | 0.0285 | 0.0749 | 1.81 | 2.36 | 0.14 | 10.1 | Ca 51%, Mg 28%, S 20% |
| 175.9 | A | 0.0308 | 0.543 | 5.18 | 4.31 | 0.46 | 18.2 | Ca 70%, Mg 16% |
| 180.3 | A | 0.167 | 0.101 | 8.21 | 5.65 | 0.04 | 22.9 | Ca 58%, Mg 21%, S 20% |
| 185.7 | A | 0.0299 | 0.0866 | 1.95 | 2.21 | 0.15 | 8.5 | Ca 47%, S 30%, Mg 22% |
| 186.6 | A | 0.0428 | 0.0651 | 2.38 | 2.35 | 0.09 | 9.0 | Ca 46%, Mg 38% |
| 187.8 | A | 0.0470 | 0.0816 | 2.69 | 2.48 | 0.10 | 9.4 | Ca 49%, Mg 39% |
| 194.0 | A | 0.0509 | 0.168 | 3.47 | 4.18 | 0.17 | 15.0 | Ca 46%, Mg 29%, S 23% |
| 195.7 | A | 0.0440 | 0.264 | 3.83 | 2.94 | 0.26 | 10.4 | S 36%, Mg 34%, Ca 29% |
| 201.6 | A | 0.104 | 0.0657 | 5.12 | 3.91 | 0.04 | 13.2 | Mg 49%, Ca 43% |
| 202.8 | A | 0.0437 | 0.113 | 2.76 | 3.27 | 0.14 | 10.9 | Ca 50%, S 31%, Mg 18% |
| 206.2 | A | 0.0111 | 0.215 | 2.00 | 2.74 | 0.47 | 8.9 | Ca 49%, S 26%, Mg 24% |
| 207.9 | A | 0.131 | 0.194 | 7.24 | 6.02 | 0.09 | 19.3 | Mg 37%, S 33%, Ca 27% |
| 211.7 | A | 0.126 | 0.396 | 8.45 | 8.41 | 0.16 | 26.2 | Ca 55%, S 22%, Mg 21% |
| 215.3 | A | 0.0039 | 0.145 | 1.19 | 1.86 | 0.58 | 5.7 | Mg 37%, S 36%, Ca 26% |
| 217.6 | A | 0.0070 | 0.108 | 1.07 | 1.50 | 0.43 | 4.5 | Ca 41%, Mg 38%, S 19% |
| 223.8 | A | 0.0149 | 0.118 | 1.50 | 1.34 | 0.31 | 3.8 | Mg 35%, S 34%, Ca 29% |
| 225.3 | A | 0.0163 | 0.535 | 4.48 | 3.90 | 0.56 | 11.0 | Ca 51%, S 30%, Mg 17% |
| 226.7 | A | 0.0001 | 0.255 | 1.79 | 3.47 | 0.75 | 9.7 | Ca 46%, Mg 34%, S 18% |
| 233.3 | A | 0.0890 | 0.190 | 5.33 | 4.81 | 0.12 | 12.8 | Ca 53%, Mg 41% |
| 233.6 | A | 0.0247 | 0.561 | 5.04 | 5.52 | 0.50 | 14.7 | Mg 43%, Ca 29%, S 25% |
| 239.9 | A | 0.473 | 0.260 | 23.1 | 22.2 | 0.03 | 56.7 | Mg 59%, Ca 33% |
| 246.5 | A | 0.0689 | 0.151 | 4.16 | 3.14 | 0.12 | 7.7 | Ca 51%, Mg 43% |
| 248.1 | A | 0.892 | 0.336 | 42.5 | 37.0 | 0.02 | 89.4 | Mg 48%, Ca 45% |
| 257.5 | A | 0.0933 | 0.122 | 5.05 | 7.61 | 0.08 | 17.3 | Mg 44%, Ca 39% |
| 264.2 | A | 0.0019 | 0.0923 | 0.734 | 1.09 | 0.61 | 2.4 | Mg 51%, Ca 32% |
| 267.9 | A | 0.0065 | 0.0046 | 0.325 | 1.14 | 0.04 | 2.4 | Ca 35%, Mg 34%, S 29% |
| 270.4 | A | 0.0425 | 0.218 | 3.44 | 2.00 | 0.24 | 4.2 | Mg 48%, Ca 30%, S 19% |
| 274.6 | A | 0.0029 | 0.0524 | 0.496 | 1.05 | 0.46 | 2.2 | Mg 46%, S 42% |
| 281.2 | A | 0.0256 | 0.0962 | 1.82 | 2.18 | 0.19 | 4.3 | Mg 46%, Ca 45% |
| 283.5 | A | 0.0042 | 0.0703 | 0.682 | 1.07 | 0.45 | 2.1 | Mg 51%, Ca 34% |
| 286.1 | A | 0.0099 | 0.0782 | 0.994 | 1.13 | 0.31 | 2.2 | S 63%, Mg 22% |
| 290.5 | A | 0.0046 | 0.0751 | 0.734 | 0.801 | 0.44 | 1.5 | Mg 41%, S 32%, Ca 24% |
| 297.8 | A | 0.0172 | 0.220 | 2.31 | 1.68 | 0.40 | 3.1 | Mg 66% |
| 304.6 | A | 0.0012 | 0.0542 | 0.434 | 0.373 | 0.60 | 0.7 | Mg 43%, S 42% |
| 306.8 | A | 0.188 | 0.591 | 12.6 | 11.8 | 0.16 | 20.6 | Mg 57%, Ca 25% |
| 309.6 | A | 0.0011 | 0.137 | 1.01 | 1.29 | 0.69 | 2.2 | Mg 57%, S 30% |
| 317.4 | A | 0.204 | 0.0164 | 9.29 | 6.79 | 0.01 | 11.2 | Mg 73% |
| 318.8 | A | 0.0142 | 0.219 | 2.17 | 4.81 | 0.43 | 7.9 | Mg 64%, Ca 20% |
| 325.1 | A | 0.0654 | 0.653 | 7.51 | 8.93 | 0.35 | 14.3 | Mg 61%, Ca 29% |
| 410.1 | A | 0.362 | 0.395 | 19.1 | 24.2 | 0.07 | 27.6 | H 87% |
| 440.1 | A | 0.336 | 0.464 | 18.4 | 12.2 | 0.08 | 12.6 | H 78%, Mg 17% |
| 471.3 | A | 0.0209 | 0.407 | 3.79 | 3.78 | 0.48 | 3.6 | H 93% |
| 517.5 | A | 0.431 | 2.22 | 34.9 | 33.3 | 0.24 | 27.7 | H 92% |
| 537.5 | A | 1.71 | 0.447 | 80.3 | 47.9 | 0.02 | 37.8 | H 92% |
| 559.1 | A | 1.04 | 0.243 | 48.3 | 31.8 | 0.02 | 23.8 | H 91% |
| 605.6 | A | 0.250 | 0.694 | 16.1 | 17.4 | 0.15 | 11.8 | H 94% |
| 632.9 | A | 0.0102 | 1.21 | 8.95 | 8.69 | 0.69 | 5.5 | H 98% |
| 643.7 | A | 0.729 | 3.38 | 56.5 | 49.7 | 0.22 | 30.9 | H 96% |
| 676.1 | A | 3.82 | 1.06 | 179 | 148 | 0.02 | 86.8 | H 98% |
| 680.5 | A | 2.61 | 2.36 | 134 | 133 | 0.06 | 77.2 | H 97% |
| 696.3 | A | 0.0805 | 1.88 | 16.8 | 13.4 | 0.51 | 7.5 | H 97% |
| 710.1 | A | 0.0500 | 3.21 | 24.7 | 23.9 | 0.64 | 13.1 | H 98% |
| 724.3 | A | 0.360 | 3.09 | 37.8 | 36.4 | 0.32 | 19.5 | H 98% |
| 729.8 | A | 0.0001 | 0.518 | 3.63 | 8.20 | 0.75 | 4.4 | H 97% |
| 737.8 | A | 0.0701 | 0.986 | 10.1 | 9.23 | 0.42 | 4.8 | H 98% |
| 740.2 | A | 0.0652 | 1.10 | 10.7 | 7.71 | 0.45 | 4.0 | H 98%; stretches Mg–H |
| 756.9 | A | 0.0184 | 1.58 | 11.9 | 11.8 | 0.66 | 6.0 | H 99% |
| 762.9 | A | 0.0287 | 1.17 | 9.48 | 6.22 | 0.59 | 3.1 | H 99% |
| 775.8 | A | 0.0005 | 2.31 | 16.2 | 15.8 | 0.75 | 7.8 | H 99% |
| 799.7 | A | 0.0801 | 3.80 | 30.2 | 23.8 | 0.61 | 11.2 | H 99% |
| 803.1 | A | 0.110 | 0.445 | 8.05 | 14.4 | 0.20 | 6.8 | H 99% |
| 808.3 | A | 0.0184 | 2.40 | 17.6 | 20.9 | 0.69 | 9.7 | H 99% |
| 817.3 | A | 0.0288 | 2.70 | 20.2 | 25.2 | 0.67 | 11.6 | H 99% |
| 822.3 | A | 0.451 | 2.38 | 37.0 | 30.9 | 0.24 | 14.1 | H 99% |
| 828.7 | A | 1.70 | 0.704 | 81.5 | 32.8 | 0.03 | 14.8 | H 99% |
| 843.3 | A | 0.517 | 0.984 | 30.1 | 26.5 | 0.11 | 11.7 | H 99% |
| 848.1 | A | 0.0015 | 2.16 | 15.2 | 19.8 | 0.74 | 8.7 | H 99% |
| 852.0 | A | 0.714 | 0.746 | 37.4 | 31.5 | 0.06 | 13.7 | H 99% |
| 866.5 | A | 0.0049 | 1.98 | 14.1 | 18.8 | 0.73 | 8.0 | H 99% |
| 875.9 | A | 0.0007 | 2.11 | 14.8 | 18.4 | 0.75 | 7.8 | H 99% |
| 880.1 | A | 0.0051 | 2.29 | 16.3 | 14.7 | 0.73 | 6.1 | H 98% |
| 886.9 | A | 0.228 | 0.844 | 16.2 | 15.9 | 0.19 | 6.6 | H 99% |
| 898.9 | A | 0.257 | 1.84 | 24.4 | 21.7 | 0.29 | 8.9 | H 99% |
| 902.3 | A | 0.717 | 1.68 | 44.1 | 26.3 | 0.13 | 10.7 | H 99% |
| 910.5 | A | 0.0578 | 1.13 | 10.5 | 13.6 | 0.48 | 5.4 | H 99% |
| 915.9 | A | 0.0870 | 0.765 | 9.27 | 13.5 | 0.33 | 5.4 | H 99% |
| 921.4 | A | 0.330 | 0.984 | 21.7 | 19.2 | 0.16 | 7.6 | H 99% |
| 935.0 | A | 0.0559 | 1.47 | 12.8 | 20.6 | 0.53 | 8.0 | H 99% |
| 936.5 | A | 0.582 | 1.70 | 38.1 | 31.8 | 0.15 | 12.3 | H 99% |
| 939.0 | A | 0.0681 | 2.49 | 20.5 | 20.0 | 0.57 | 7.7 | H 99% |
| 952.4 | A | 0.0246 | 0.962 | 7.84 | 19.3 | 0.58 | 7.3 | H 99% |
| 953.4 | A | 0.849 | 0.672 | 42.9 | 34.2 | 0.05 | 13.0 | H 99% |
| 967.4 | A | 1.12 | 2.97 | 71.2 | 47.3 | 0.14 | 17.6 | H 99% |
| 969.0 | A | 0.0052 | 1.90 | 13.5 | 33.0 | 0.73 | 12.2 | H 99% |
| 988.9 | A | 0.0333 | 1.56 | 12.4 | 11.8 | 0.60 | 4.3 | H 99% |
| 1002.2 | A | 0.0318 | 3.99 | 29.4 | 19.5 | 0.69 | 6.9 | H 99% |
| 1005.1 | A | 0.155 | 0.124 | 7.82 | 10.8 | 0.05 | 3.8 | H 99% |
| 1009.5 | A | 0.0211 | 0.962 | 7.69 | 12.7 | 0.60 | 4.5 | H 99% |
| 1013.3 | A | 0.0406 | 0.745 | 7.04 | 11.7 | 0.46 | 4.1 | H 99% |
| 1021.0 | A | 0.195 | 0.157 | 9.87 | 13.7 | 0.05 | 4.7 | H 99% |
| 1030.3 | A | 0.780 | 0.519 | 38.7 | 27.9 | 0.04 | 9.6 | H 99% |
| 1033.3 | A | 0.0143 | 0.428 | 3.64 | 6.56 | 0.55 | 2.2 | H 100% |
| 1039.9 | A | 0.0765 | 2.86 | 23.5 | 24.5 | 0.58 | 8.3 | H 99% |
| 1047.9 | A | 0.721 | 1.06 | 39.9 | 19.5 | 0.09 | 6.5 | H 99% |
| 1054.0 | A | 0.249 | 0.378 | 13.9 | 15.4 | 0.09 | 5.1 | H 99% |
| 1057.0 | A | 3.07 | 0.408 | 141 | 69.3 | 0.01 | 23.0 | H 99% |
| 1065.0 | A | 0.0583 | 0.945 | 9.24 | 31.4 | 0.44 | 10.3 | H 99%; stretches Mg–H |
| 1074.9 | A | 0.0106 | 3.03 | 21.7 | 29.2 | 0.72 | 9.5 | H 99% |
| 1079.8 | A | 0.225 | 4.91 | 44.5 | 44.1 | 0.50 | 14.3 | H 99% |
| 1087.8 | A | 0.0207 | 7.71 | 54.9 | 46.3 | 0.73 | 14.8 | H 99%; stretches Mg–H |
| 1093.2 | A | 0.0649 | 0.353 | 5.39 | 28.1 | 0.24 | 9.0 | H 99% |
| 1100.0 | A | 0.230 | 1.10 | 18.1 | 23.5 | 0.22 | 7.4 | H 99% |
| 1111.9 | A | 0.0006 | 0.215 | 1.53 | 3.78 | 0.73 | 1.2 | H 99%; stretches Mg–H |
| 1146.2 | A | 2.23 | 2.35 | 117 | 74.9 | 0.06 | 22.4 | H 100% |
| 1148.7 | A | 0.722 | 0.359 | 35.0 | 48.7 | 0.03 | 14.6 | H 99%; stretches Mg–H |
| 1154.2 | A | 0.116 | 0.367 | 7.79 | 15.1 | 0.16 | 4.5 | H 99%; stretches Mg–H |
| 1156.1 | A | 0.192 | 2.38 | 25.3 | 22.3 | 0.39 | 6.6 | H 99%; stretches Mg–H |
| 1159.9 | A | 0.0258 | 1.05 | 8.50 | 12.5 | 0.59 | 3.7 | H 99% |
| 1175.5 | A | 0.0342 | 1.47 | 11.9 | 13.6 | 0.59 | 3.9 | H 99%; stretches Mg–H |
| 1185.0 | A | 0.0739 | 0.890 | 9.56 | 9.47 | 0.39 | 2.7 | H 99%; stretches Mg–H |
| 1204.3 | A | 0.538 | 3.66 | 49.8 | 32.5 | 0.28 | 9.1 | H 99%; stretches Mg–H |
| 1212.6 | A | 0.0031 | 0.924 | 6.61 | 19.7 | 0.72 | 5.5 | H 100% |
| 1228.3 | A | 2.82 | 3.89 | 154 | 94.0 | 0.08 | 25.8 | H 99%; stretches Mg–H |
| 1253.3 | A | 3.05 | 1.66 | 149 | 132 | 0.03 | 35.4 | H 99%; stretches Mg–H |
| 1261.5 | A | 0.503 | 4.54 | 54.4 | 79.1 | 0.33 | 21.0 | H 99%; stretches Mg–H |
| 1287.2 | A | 3.12 | 0.424 | 143 | 108 | 0.01 | 27.9 | H 99%; stretches Mg–H |
| 1293.4 | A | 0.619 | 0.185 | 29.2 | 33.3 | 0.02 | 8.5 | H 98%; stretches Mg–H |
| 1309.7 | A | 9.87 | 2.06 | 459 | 397 | 0.01 | 100.0 | H 100%; stretches Mg–H |
| 1321.8 | A | 0.169 | 1.20 | 16.0 | 29.3 | 0.29 | 7.3 | H 98%; stretches Mg–H |
| 1446.4 | A | 0.827 | 2.14 | 52.2 | 53.0 | 0.14 | 11.7 | H 99%; stretches Mg–H |
| 1488.2 | A | 3.33 | 10.6 | 224 | 222 | 0.16 | 47.3 | H 99%; stretches Mg–H |
| 1515.6 | A | 1.25 | 4.44 | 87.1 | 83.1 | 0.18 | 17.3 | H 99%; stretches Mg–H |
| 1659.3 | A | 0.0253 | 1.37 | 10.7 | 10.8 | 0.62 | 2.0 | H 99%; stretches Mg–H |

The Raman tensors are static ones, which hold for a laser well below the crystal's electronic transitions. On its k-mesh, r²SCAN+rVV10 gives a gap of 3.15 eV and a smallest direct gap of 3.18 eV. The r²SCAN run for the field gives a gap of 3.16 eV on its own mesh. HSE06 gives 3.73 eV, on the mesh of its run in a field. The laser's 2.33 eV is 0.82 eV below the smallest calculated gap, where the approach to resonance can already strengthen some lines more than others.

These gaps are only a guide to where absorption starts, since semilocal functionals tend to make gaps too small, a k-mesh can miss the band edges, and excitons are left out. The modes' frequencies and symmetries don't depend on the laser, but the strengths are those of scattering far from resonance, and a spectrum measured with this laser may have different ones.

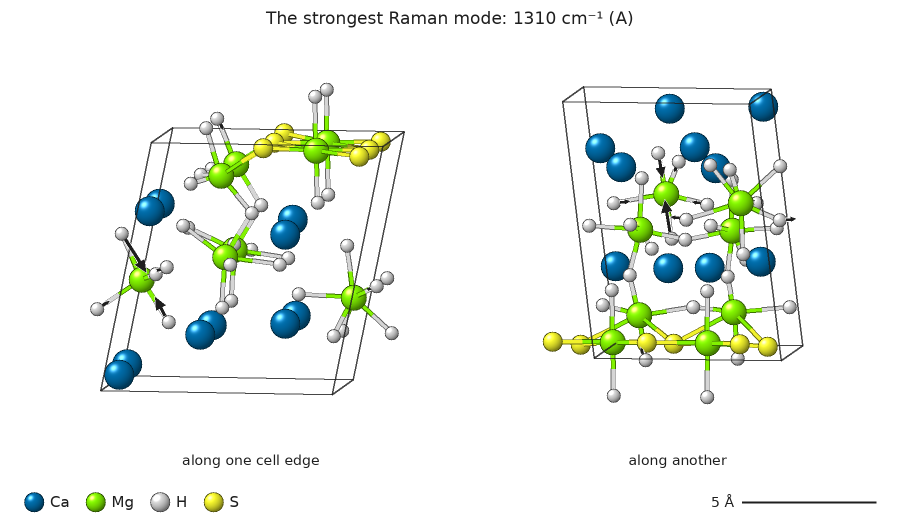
The strongest Raman mode of polymorph F1 of Ca5Mg4H14S2, at 1310 cm⁻¹ (A). Its kinetic energy and motion: H 100%; stretches Mg–H. The arrows give the atoms' displacements, much enlarged and seen along two edges of the cell. Those under 15% of the largest are left out.

With each line a Lorentzian of 6 cm⁻¹, an assumed width, the spectrum's peaks are as follows, in % of the tallest.

| cm⁻¹ | Height |
| --- | --- |
| 72 | 10.8 |
| 108 | 34.1 |
| 122 | 17.0 |
| 139 | 13.7 |
| 148 | 16.3 |
| 152 | 16.6 |
| 170 | 35.8 |
| 176 | 42.5 |
| 180 | 37.6 |
| 186 | 33.8 |
| 195 | 32.1 |
| 203 | 36.2 |
| 208 | 41.7 |
| 211 | 41.1 |
| 226 | 30.2 |
| 234 | 42.1 |
| 240 | 67.2 |
| 248 | 93.7 |
| 257 | 27.0 |
| 269 | 10.5 |
| 282 | 8.7 |
| 307 | 22.2 |
| 318 | 19.9 |
| 325 | 16.3 |
| 410 | 24.6 |
| 440 | 11.6 |
| 471 | 3.6 |
| 518 | 25.3 |
| 538 | 34.3 |
| 559 | 21.9 |
| 606 | 11.1 |
| 633 | 7.8 |
| 644 | 28.9 |
| 676 | 100.0 |
| 680 | 95.3 |
| 696 | 11.7 |
| 710 | 14.3 |
| 724 | 19.8 |
| 738 | 8.8 |
| 757 | 7.0 |
| 762 | 5.1 |
| 776 | 8.0 |
| 800 | 15.0 |
| 808 | 13.5 |
| 818 | 16.6 |
| 822 | 18.9 |
| 828 | 17.5 |
| 844 | 15.5 |
| 852 | 17.7 |
| 866 | 9.6 |
| 876 | 10.9 |
| 879 | 10.3 |
| 887 | 8.9 |
| 902 | 15.2 |
| 910 | 8.9 |
| 916 | 9.2 |
| 921 | 10.1 |
| 936 | 22.1 |
| 953 | 19.7 |
| 968 | 26.0 |
| 989 | 5.4 |
| 1003 | 10.0 |
| 1010 | 8.5 |
| 1021 | 7.0 |
| 1030 | 11.7 |
| 1040 | 10.7 |
| 1048 | 10.9 |
| 1057 | 25.5 |
| 1065 | 14.1 |
| 1076 | 15.0 |
| 1080 | 18.1 |
| 1088 | 18.0 |
| 1092 | 13.7 |
| 1100 | 9.7 |
| 1111 | 2.6 |
| 1147 | 29.9 |
| 1154 | 14.6 |
| 1176 | 4.8 |
| 1185 | 3.7 |
| 1204 | 9.5 |
| 1212 | 7.2 |
| 1228 | 23.9 |
| 1254 | 34.2 |
| 1261 | 23.2 |
| 1287 | 28.2 |
| 1310 | 89.0 |
| 1321 | 12.2 |
| 1446 | 10.6 |
| 1488 | 41.8 |
| 1516 | 15.7 |
| 1659 | 1.8 |

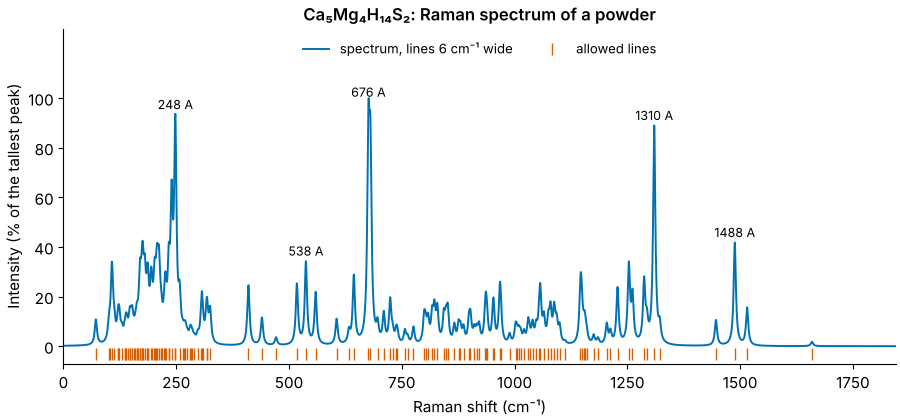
The Stokes Raman spectrum of a powder of polymorph F1 of Ca5Mg4H14S2, for a laser at 532 nm and 300 K, with resonance left out, with an assumed width of 6 cm⁻¹. The ticks mark every real line that symmetry allows.

## Error bars

The program's estimate of 0.01 Å² is 0% of the largest slope, 5.37 Å². An area goes as a slope's square, so the strongest lines' areas are within about 1%, and weak lines' less well.

The error bars are numerical, and rounded up. They leave out the functional's own error, which is usually the larger, and all effects of temperature.

```
Our DFT code, r²SCAN, the Raman tensors by third-order perturbation theory: 50 atoms (P1 at rest), 3×2×2 k-points, 500 eV, 31 s on one NVIDIA H100 GPU
```

## Limits

The polarisability is the static one. Widths are assumed, and overtones and longitudinal lines are left out.
